# The electronic structure of AlAg10B5Se6S8, state by state (part 1 of 2)

The nominal charges in AlAg10B5Se6S8 are Al +3, Ag +1, B +3, Se -2 and S -2. A search with a learned interatomic potential found its low states, of which a few were chosen to stand for the rest. The states were relaxed in DFT (VASP 6.6.1, r²SCAN+rVV10, PAW, a cutoff of 600 eV, no spin-orbit coupling and no U), keeping their symmetry. They were picked by the potential's energies, as the lowest states of the close polymorphs and of some unlike ones, with samples of the orderings, so some low states are left out. The relaxations used a coarser k-mesh than the final energies and bands. A structure is given by its space group, its conventional cell in Å and degrees, and one atom of each site, with its Wyckoff position and fractional coordinates. Wave vectors and meshes refer to the primitive cell that was calculated, which isn't always the one printed. An atom's neighbours are those within 1.2 times the distance of its nearest, with each distance scaled by the two atoms' covalent radii, and any within the sum of those radii.

F1-1, one ordering of polymorph F1, has 30 atoms in the cell that was calculated.
Its relaxation, from the learned potential's structure, with the volume in Å³/atom, the pressure in GPa, the largest force in eV/Å and the energy in meV/atom above the last step's:
19.549 +0.72 0.166 +1.25
19.943 -0.11 0.161 +1.41
19.733 +0.01 0.031 0.00
Relaxed:
P1; a 7.453, b 8.259, c 10.678, α 68.0, β 81.6, γ 76.7
Al 0.399 0.281 0.519
Ag 0.506 0.945 0.280
Ag 0.389 0.808 0.571
Ag 0.584 0.205 0.016
Ag 0.469 0.758 0.070
Ag 0.964 0.162 0.802
Ag 0.877 0.051 0.469
Ag 0.699 0.430 0.121
Ag 0.798 0.420 0.478
Ag 0.297 0.874 0.822
Ag 0.735 0.900 0.760
B 0.105 0.088 0.112
B 0.197 0.716 0.331
B 0.998 0.493 0.966
B 0.766 0.606 0.752
B 0.953 0.765 0.116
Se 0.572 0.201 0.337
Se 0.320 0.089 0.969
Se 0.608 0.236 0.685
Se 0.544 0.562 0.882
Se 0.157 0.107 0.588
Se 0.732 0.670 0.243
S 0.977 0.728 0.944
S 0.997 0.471 0.801
S 0.283 0.578 0.493
S 0.739 0.739 0.578
S 0.173 0.626 0.206
S 0.051 0.321 0.126
S 0.149 0.953 0.301
S 0.906 0.021 0.063
Al has 4 Se/S at 2.33–2.43 Å; Ag has 2 to 4 Se/S at 2.53–2.94 Å; B has 3 or 4 Se/S at 1.78–2.08 Å.
By those neighbours, no two Al share an anion; the Ag polyhedra share corners and edges with one another and form a three-dimensional network; the B polyhedra share corners with one another and form chains. All the bonds between cations and anions together form a three-dimensional network.

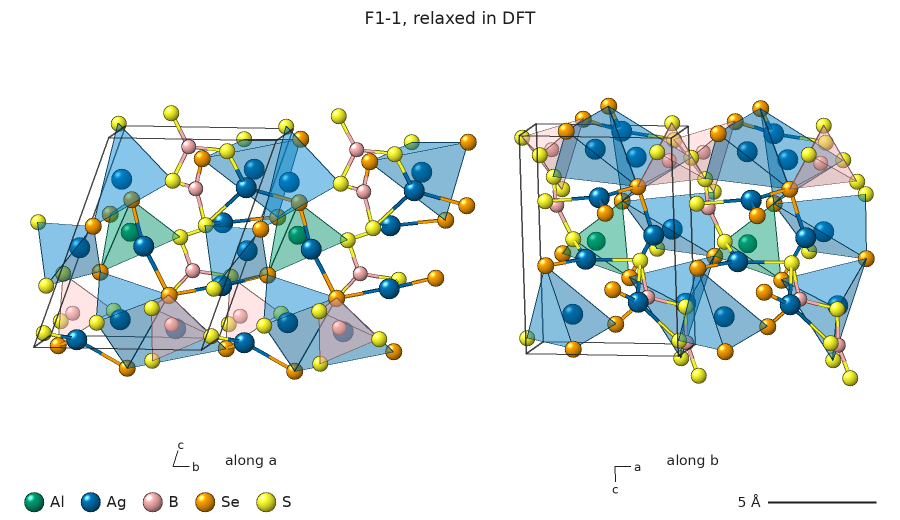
F1-1, relaxed in DFT, seen along a (left) and along b (right), with its conventional cell outlined. Polyhedra are drawn round Al, Ag and B where four to nine neighbours enclose it.

Volume 19.73 Å³/atom. Energy 0.0 meV/atom above DFT's lowest, where the learned potential had 0.0 above its own lowest of these.
On the final k-mesh, 3×3×3, the largest force is 0.051 eV/Å.
The gap is 1.21 eV, and the smallest direct one 1.37 eV.
The valence top lies at Y, and is, by the weights at the k-mesh's own edge, 46% Se p, 40% Ag d and 9% S p. Its inverse masses along x, y and z are 0.81, 0.82 and 0.89 per electron mass.
The conduction bottom lies at Γ, and is, by the weights at the k-mesh's own edge, 25% Ag s, 24% Se s, 15% Se p, 15% Ag d and 9% S s. Its inverse masses along x, y and z are 3.48, 3.20 and 3.29 per electron mass.
The relaxation and the bands in r²SCAN+rVV10 took 4033 s on 16 CPU cores (Intel(R) Xeon(R) Processor).
In our DFT code, on that code's own k-mesh, r²SCAN without rVV10 gives a gap of 1.25 eV and the hybrid with 13.8% exact exchange 2.04 eV. That share is 1/ε∞, with ε∞ = 7.26 from r²SCAN's linear response for this state. Adding the shift gives 2.00 eV.
The bands nearest the valence top, in eV from it:
Γ: -1.05 -0.84 -0.79 -0.71 -0.56 -0.42 -0.33 -0.12 1.25 1.95 2.33 2.40 2.77 2.88 3.21 3.26
X: -1.19 -1.03 -0.97 -0.79 -0.69 -0.42 -0.35 -0.32 1.74 2.15 2.33 2.49 2.61 3.00 3.21 3.31
Y: -1.10 -0.89 -0.85 -0.69 -0.65 -0.43 -0.33 0.04 1.65 1.93 2.23 2.33 2.74 2.90 3.05 3.34
Z: -1.15 -1.03 -0.89 -0.83 -0.76 -0.48 -0.31 -0.24 1.93 2.09 2.35 2.44 2.69 2.74 3.11 3.25
R: -1.23 -1.06 -0.96 -0.81 -0.66 -0.60 -0.33 -0.21 1.93 2.16 2.36 2.64 2.80 2.87 2.99 3.22
T: -1.07 -1.00 -0.91 -0.78 -0.59 -0.45 -0.38 -0.14 1.75 2.02 2.33 2.51 2.70 2.93 3.21 3.33
U: -1.24 -1.13 -0.95 -0.84 -0.66 -0.61 -0.43 -0.22 2.02 2.12 2.26 2.56 2.84 2.88 3.20 3.52
V: -1.19 -1.01 -0.93 -0.81 -0.65 -0.44 -0.35 -0.15 1.78 1.99 2.31 2.42 2.72 3.04 3.14 3.40
0.2 of the way from Γ to X: -1.04 -0.86 -0.83 -0.72 -0.57 -0.42 -0.33 -0.16 1.34 1.95 2.32 2.41 2.68 3.00 3.19 3.27
0.4 of the way from Γ to X: -1.02 -0.95 -0.88 -0.76 -0.60 -0.42 -0.32 -0.23 1.54 1.95 2.31 2.44 2.61 3.10 3.15 3.31
0.6 of the way from Γ to X: -1.09 -1.02 -0.90 -0.80 -0.64 -0.41 -0.33 -0.30 1.70 2.00 2.32 2.44 2.62 3.02 3.16 3.41
0.8 of the way from Γ to X: -1.18 -1.05 -0.93 -0.80 -0.67 -0.41 -0.35 -0.32 1.73 2.10 2.32 2.48 2.64 2.99 3.17 3.36
0.2 of the way from Y to Γ: -1.10 -0.89 -0.84 -0.69 -0.64 -0.43 -0.33 0.02 1.63 1.91 2.18 2.42 2.71 2.90 3.08 3.35
0.4 of the way from Y to Γ: -1.08 -0.88 -0.84 -0.70 -0.62 -0.43 -0.34 -0.01 1.55 1.87 2.20 2.48 2.71 2.88 3.15 3.37
0.6 of the way from Y to Γ: -1.03 -0.86 -0.82 -0.71 -0.60 -0.43 -0.35 -0.06 1.42 1.88 2.26 2.46 2.77 2.84 3.18 3.38
0.8 of the way from Y to Γ: -1.04 -0.86 -0.79 -0.71 -0.57 -0.42 -0.34 -0.10 1.30 1.92 2.31 2.42 2.78 2.86 3.19 3.30
0.2 of the way from Γ to Z: -1.03 -0.84 -0.80 -0.72 -0.56 -0.44 -0.36 -0.13 1.33 1.94 2.30 2.45 2.75 2.86 3.21 3.28
0.4 of the way from Γ to Z: -1.02 -0.87 -0.82 -0.71 -0.60 -0.51 -0.36 -0.16 1.53 1.95 2.27 2.50 2.69 2.88 3.15 3.35
0.6 of the way from Γ to Z: -1.08 -0.91 -0.83 -0.73 -0.69 -0.53 -0.34 -0.20 1.77 1.97 2.26 2.47 2.72 2.85 3.11 3.34
0.8 of the way from Γ to Z: -1.15 -0.96 -0.86 -0.81 -0.74 -0.50 -0.32 -0.23 1.92 2.02 2.30 2.46 2.70 2.78 3.11 3.27
0.2 of the way from R to Γ: -1.21 -1.05 -0.98 -0.84 -0.65 -0.58 -0.33 -0.23 1.94 2.10 2.41 2.57 2.77 2.93 3.02 3.27
0.4 of the way from R to Γ: -1.18 -1.11 -0.92 -0.85 -0.62 -0.55 -0.34 -0.25 1.89 2.06 2.34 2.49 2.76 2.93 3.16 3.29
0.6 of the way from R to Γ: -1.12 -1.02 -0.89 -0.79 -0.57 -0.48 -0.36 -0.26 1.68 1.99 2.29 2.47 2.78 2.92 3.22 3.25
0.8 of the way from R to Γ: -1.06 -0.90 -0.83 -0.73 -0.55 -0.43 -0.32 -0.20 1.39 1.95 2.31 2.43 2.74 2.93 3.21 3.30
0.2 of the way from Γ to T: -1.06 -0.87 -0.80 -0.71 -0.55 -0.45 -0.32 -0.15 1.33 1.95 2.29 2.44 2.77 2.84 3.19 3.34
0.4 of the way from Γ to T: -1.09 -0.92 -0.85 -0.72 -0.53 -0.49 -0.30 -0.20 1.54 1.95 2.23 2.48 2.70 2.87 3.15 3.46
0.6 of the way from Γ to T: -1.14 -0.94 -0.90 -0.75 -0.56 -0.45 -0.33 -0.20 1.72 1.99 2.20 2.48 2.70 2.91 3.15 3.44
0.8 of the way from Γ to T: -1.08 -0.99 -0.91 -0.77 -0.58 -0.43 -0.37 -0.16 1.76 2.02 2.26 2.49 2.70 2.93 3.19 3.36
0.2 of the way from U to Γ: -1.22 -1.15 -0.99 -0.83 -0.62 -0.57 -0.46 -0.22 2.00 2.08 2.29 2.50 2.82 2.92 3.25 3.47
0.4 of the way from U to Γ: -1.19 -1.07 -0.98 -0.83 -0.61 -0.51 -0.44 -0.22 1.88 2.05 2.30 2.47 2.81 2.93 3.31 3.32
0.6 of the way from U to Γ: -1.07 -0.97 -0.90 -0.83 -0.60 -0.48 -0.38 -0.22 1.65 2.00 2.31 2.44 2.80 2.88 3.25 3.34
0.8 of the way from U to Γ: -1.01 -0.88 -0.85 -0.75 -0.56 -0.43 -0.34 -0.17 1.38 1.97 2.33 2.41 2.74 2.91 3.23 3.28
0.2 of the way from Γ to V: -1.04 -0.87 -0.83 -0.71 -0.57 -0.42 -0.36 -0.14 1.39 1.90 2.31 2.46 2.68 2.97 3.23 3.28
0.4 of the way from Γ to V: -1.02 -0.95 -0.90 -0.72 -0.61 -0.43 -0.37 -0.16 1.64 1.88 2.30 2.52 2.64 2.91 3.23 3.33
0.6 of the way from Γ to V: -1.06 -0.99 -0.91 -0.76 -0.65 -0.45 -0.35 -0.17 1.73 1.95 2.37 2.52 2.62 2.85 3.15 3.31
0.8 of the way from Γ to V: -1.13 -1.00 -0.92 -0.80 -0.66 -0.44 -0.35 -0.16 1.76 1.98 2.35 2.47 2.67 2.97 3.11 3.33
The density of states per eV and atom, smeared by 0.1 eV, against the energy in eV from the valence top. An orbital's share counts only what lies in the atoms' spheres. Energies with no states are left out. Columns: total, S p, Se p, Ag d.
-8.0: 0.01 0.00 0.00 0.00
-7.8: 0.18 0.02 0.01 0.00
-7.6: 0.15 0.02 0.00 0.00
-7.4: 0.10 0.01 0.00 0.01
-7.2: 0.16 0.02 0.01 0.01
-7.0: 0.16 0.02 0.01 0.01
-6.8: 0.26 0.03 0.01 0.01
-6.6: 0.36 0.05 0.01 0.02
-6.4: 0.25 0.03 0.01 0.02
-6.2: 0.26 0.03 0.02 0.03
-6.0: 0.22 0.02 0.02 0.03
-5.8: 0.50 0.04 0.05 0.07
-5.6: 0.61 0.05 0.06 0.11
-5.4: 0.55 0.04 0.05 0.13
-5.2: 0.71 0.05 0.07 0.23
-5.0: 0.96 0.06 0.09 0.38
-4.8: 1.20 0.06 0.10 0.55
-4.6: 1.40 0.06 0.10 0.72
-4.4: 1.47 0.06 0.08 0.81
-4.2: 1.53 0.06 0.07 0.91
-4.0: 1.62 0.06 0.06 1.02
-3.8: 1.77 0.05 0.06 1.18
-3.6: 1.79 0.04 0.05 1.26
-3.4: 1.86 0.04 0.04 1.38
-3.2: 1.85 0.03 0.04 1.39
-3.0: 1.32 0.04 0.03 0.94
-2.8: 1.00 0.05 0.04 0.60
-2.6: 0.88 0.06 0.05 0.43
-2.4: 0.76 0.06 0.07 0.31
-2.2: 0.61 0.05 0.07 0.22
-2.0: 0.57 0.04 0.07 0.18
-1.8: 0.64 0.06 0.09 0.19
-1.6: 0.59 0.05 0.09 0.17
-1.4: 0.68 0.06 0.11 0.18
-1.2: 0.65 0.06 0.12 0.17
-1.0: 0.55 0.05 0.11 0.14
-0.8: 0.51 0.04 0.11 0.13
-0.6: 0.45 0.03 0.11 0.12
-0.4: 0.47 0.03 0.13 0.12
-0.2: 0.31 0.01 0.10 0.08
0.0: 0.07 0.00 0.02 0.02
1.2: 0.01 0.00 0.00 0.00
1.4: 0.01 0.00 0.00 0.00
1.6: 0.05 0.00 0.00 0.00
1.8: 0.21 0.01 0.01 0.01
2.0: 0.33 0.02 0.02 0.02
2.2: 0.22 0.01 0.01 0.01
2.4: 0.36 0.02 0.02 0.02
2.6: 0.30 0.01 0.02 0.01
2.8: 0.30 0.01 0.02 0.01
3.0: 0.33 0.01 0.02 0.01
3.2: 0.32 0.01 0.02 0.01
3.4: 0.41 0.01 0.03 0.02
3.6: 0.29 0.01 0.02 0.01
3.8: 0.45 0.01 0.03 0.02
4.0: 0.44 0.01 0.03 0.02
4.2: 0.45 0.02 0.03 0.02
4.4: 0.44 0.02 0.03 0.02
4.6: 0.52 0.02 0.03 0.02
4.8: 0.50 0.02 0.03 0.02
5.0: 0.52 0.02 0.03 0.02
5.2: 0.48 0.02 0.03 0.01
5.4: 0.51 0.02 0.03 0.02
5.6: 0.49 0.02 0.03 0.01
5.8: 0.52 0.02 0.03 0.02
6.0: 0.50 0.02 0.03 0.01
6.2: 0.52 0.02 0.03 0.01
6.4: 0.51 0.02 0.03 0.01
6.6: 0.55 0.02 0.03 0.02
6.8: 0.50 0.02 0.03 0.01
7.0: 0.56 0.02 0.03 0.02
7.2: 0.50 0.02 0.03 0.01
7.4: 0.52 0.02 0.02 0.01
7.6: 0.48 0.02 0.02 0.01
7.8: 0.57 0.02 0.03 0.02
8.0: 0.57 0.02 0.03 0.01
8.2: 0.50 0.02 0.02 0.01
8.4: 0.50 0.02 0.02 0.01
8.6: 0.53 0.02 0.02 0.01
8.8: 0.55 0.02 0.02 0.01
9.0: 0.59 0.02 0.03 0.02
9.2: 0.55 0.02 0.02 0.01
9.4: 0.50 0.02 0.02 0.01
9.6: 0.51 0.02 0.02 0.01
9.8: 0.58 0.02 0.02 0.02
10.0: 0.53 0.02 0.02 0.01
10.2: 0.56 0.02 0.02 0.01
10.4: 0.52 0.02 0.02 0.01

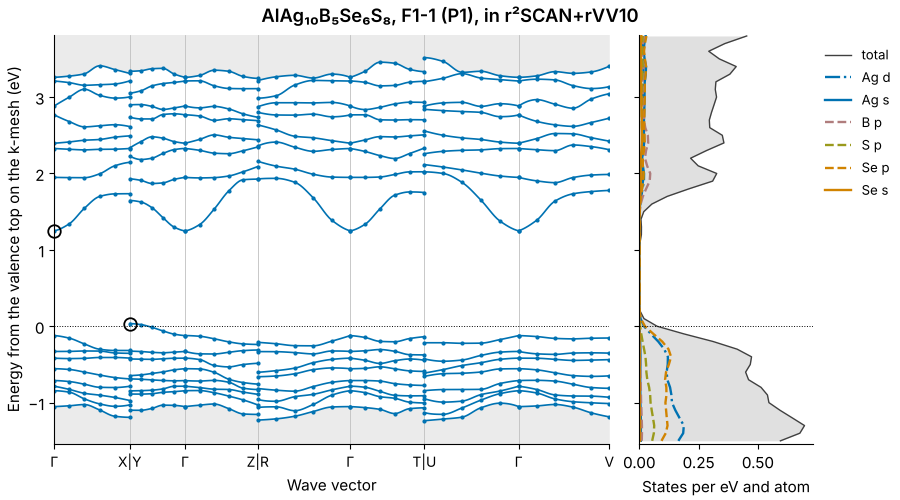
Bands and density of states of F1-1, in its cell of 30 atoms. The gap is 1.21 eV and indirect. The valence top lies at Y with most weight on Se p, and the conduction bottom at Γ with most on Ag s. Dots are calculated levels and lines join them in order of energy; only 16 bands round the valence top were kept, and any others lie in the grey areas. Rings mark the band edges.

F1-167, an ordering of polymorph F1, has 30 atoms in the cell that was calculated.
Relaxed:
P1; a 7.373, b 8.249, c 10.766, α 69.1, β 79.9, γ 77.0
Al 0.412 0.261 0.516
Ag 0.522 0.953 0.286
Ag 0.398 0.795 0.576
Ag 0.578 0.197 0.006
Ag 0.473 0.772 0.065
Ag 0.962 0.156 0.807
Ag 0.869 0.084 0.475
Ag 0.668 0.423 0.126
Ag 0.779 0.459 0.482
Ag 0.308 0.875 0.825
Ag 0.742 0.897 0.765
B 0.108 0.097 0.099
B 0.193 0.715 0.325
B 0.002 0.494 0.960
B 0.769 0.599 0.755
B 0.951 0.765 0.113
Se 0.614 0.231 0.681
Se 0.542 0.557 0.886
Se 0.274 0.568 0.497
Se 0.168 0.087 0.598
Se 0.724 0.672 0.239
Se 0.149 0.966 0.301
S 0.978 0.727 0.942
S 0.585 0.197 0.343
S 0.316 0.084 0.971
S 0.001 0.465 0.799
S 0.747 0.733 0.584
S 0.171 0.629 0.198
S 0.042 0.328 0.116
S 0.903 0.020 0.063
Al has 4 Se/S at 2.23–2.45 Å; Ag has 3 to 5 Se/S at 2.46–3.06 Å; B has 3 or 4 Se/S at 1.77–2.10 Å.
By those neighbours, no two Al share an anion; the Ag polyhedra share corners and edges with one another and form a three-dimensional network; the B polyhedra share corners with one another and form chains. All the bonds between cations and anions together form a three-dimensional network.
Volume 19.77 Å³/atom. Energy +16.8 meV/atom above DFT's lowest, where the learned potential had +18.6 above its own lowest of these.
On the final k-mesh, 3×3×3, the largest force is 0.040 eV/Å.
The gap is 1.25 eV, and the smallest direct one 1.40 eV.
The valence top lies at T, and is, by the weights at the k-mesh's own edge, 42% Ag d, 41% Se p and 12% S p. Its inverse masses along x, y and z are 0.58, 0.66 and 0.82 per electron mass.
The conduction bottom lies at Γ, and is, by the weights at the k-mesh's own edge, 24% Ag s, 20% Se s, 18% Ag d, 14% Se p and 11% S s. Its inverse masses along x, y and z are 2.97, 3.00 and 3.03 per electron mass.
The relaxation and the bands in r²SCAN+rVV10 took 8842 s on 16 CPU cores (AMD EPYC).
In our DFT code, on that code's own k-mesh, r²SCAN without rVV10 gives a gap of 1.29 eV and the hybrid with 13.8% exact exchange 2.09 eV. That share is 1/ε∞, with ε∞ = 7.26 from r²SCAN's linear response for F1-1, since this one's own ε∞ wasn't calculated. Adding the shift gives 2.05 eV.

F1-32, an ordering of polymorph F1, has 30 atoms in the cell that was calculated.
Relaxed:
P1; a 7.358, b 8.311, c 10.736, α 68.1, β 79.8, γ 75.5
Al 0.403 0.283 0.514
Ag 0.515 0.966 0.289
Ag 0.374 0.809 0.575
Ag 0.574 0.204 0.004
Ag 0.465 0.747 0.064
Ag 0.943 0.155 0.811
Ag 0.880 0.069 0.461
Ag 0.693 0.415 0.124
Ag 0.790 0.431 0.474
Ag 0.310 0.901 0.815
Ag 0.736 0.899 0.750
B 0.116 0.083 0.111
B 0.197 0.716 0.333
B 0.009 0.481 0.962
B 0.775 0.596 0.757
B 0.945 0.767 0.124
Se 0.986 0.733 0.937
Se 0.603 0.234 0.684
Se 0.543 0.557 0.885
Se 0.154 0.116 0.587
Se 0.746 0.735 0.569
Se 0.712 0.679 0.242
S 0.577 0.209 0.343
S 0.323 0.070 0.982
S 0.008 0.454 0.801
S 0.289 0.580 0.491
S 0.164 0.623 0.214
S 0.057 0.318 0.123
S 0.158 0.953 0.300
S 0.903 0.020 0.074
Al has 4 Se/S at 2.24–2.42 Å; Ag has 3 to 5 Se/S at 2.45–3.21 Å (uncounted ones from 3.22); B has 3 or 4 Se/S at 1.78–2.09 Å; Ag–Ag contacts of 2.75 Å.
By those neighbours, no two Al share an anion; the Ag polyhedra share corners and edges with one another and form a three-dimensional network; the B polyhedra share corners with one another and form chains. All the bonds between cations and anions together form a three-dimensional network.
Volume 19.57 Å³/atom. Energy +8.5 meV/atom above DFT's lowest, where the learned potential had +10.9 above its own lowest of these.
On the final k-mesh, 4×3×3, the largest force is 0.037 eV/Å.
The gap is 1.31 eV, and the smallest direct one 1.48 eV.
The valence top lies at T, and is, by the weights at the k-mesh's own edge, 42% Se p, 40% Ag d and 12% S p. Its inverse masses along x, y and z are 0.71, 0.65 and 1.00 per electron mass.
The conduction bottom lies at Γ, and is, by the weights at the k-mesh's own edge, 24% Ag s, 20% Se s, 20% Se p, 17% Ag d and 9% S s. Its inverse masses along x, y and z are 3.23, 3.08 and 2.94 per electron mass.
The relaxation and the bands in r²SCAN+rVV10 took 8990 s on 16 CPU cores (AMD EPYC).
In our DFT code, on that code's own k-mesh, r²SCAN without rVV10 gives a gap of 1.34 eV and the hybrid with 13.8% exact exchange 2.14 eV. That share is 1/ε∞, with ε∞ = 7.26 from r²SCAN's linear response for F1-1, since this one's own ε∞ wasn't calculated. Adding the shift gives 2.10 eV.

F1-5, an ordering of polymorph F1, has 30 atoms in the cell that was calculated.
Its relaxation, from the learned potential's structure, with the volume in Å³/atom, the pressure in GPa, the largest force in eV/Å and the energy in meV/atom above the last step's:
19.551 +0.71 0.176 +1.36
19.945 -0.16 0.190 +1.63
19.697 +0.10 0.045 +0.02
19.715 +0.05 0.032 0.00
Relaxed:
P1; a 7.445, b 8.247, c 10.717, α 68.1, β 80.9, γ 76.3
Al 0.399 0.280 0.519
Ag 0.507 0.949 0.275
Ag 0.377 0.809 0.567
Ag 0.578 0.216 0.004
Ag 0.469 0.765 0.076
Ag 0.958 0.156 0.808
Ag 0.881 0.058 0.468
Ag 0.687 0.432 0.118
Ag 0.803 0.422 0.480
Ag 0.309 0.860 0.824
Ag 0.740 0.901 0.757
B 0.101 0.088 0.112
B 0.195 0.715 0.329
B 0.003 0.491 0.966
B 0.761 0.598 0.764
B 0.954 0.764 0.116
Se 0.574 0.200 0.337
Se 0.316 0.090 0.966
Se 0.606 0.238 0.683
Se 0.156 0.105 0.594
Se 0.737 0.736 0.573
Se 0.733 0.666 0.243
S 0.980 0.727 0.944
S 0.558 0.563 0.885
S 0.997 0.466 0.804
S 0.277 0.577 0.491
S 0.174 0.625 0.204
S 0.045 0.321 0.126
S 0.150 0.953 0.299
S 0.900 0.020 0.067
Al has 4 Se/S at 2.33–2.43 Å; Ag has 3 or 4 Se/S at 2.55–3.02 Å (uncounted ones from 3.00); B has 3 or 4 Se/S at 1.78–2.07 Å; Ag–Ag contacts of 2.75 Å.
By those neighbours, no two Al share an anion; the Ag polyhedra share corners with one another and form a three-dimensional network; the B polyhedra share corners with one another and form chains. All the bonds between cations and anions together form a three-dimensional network.

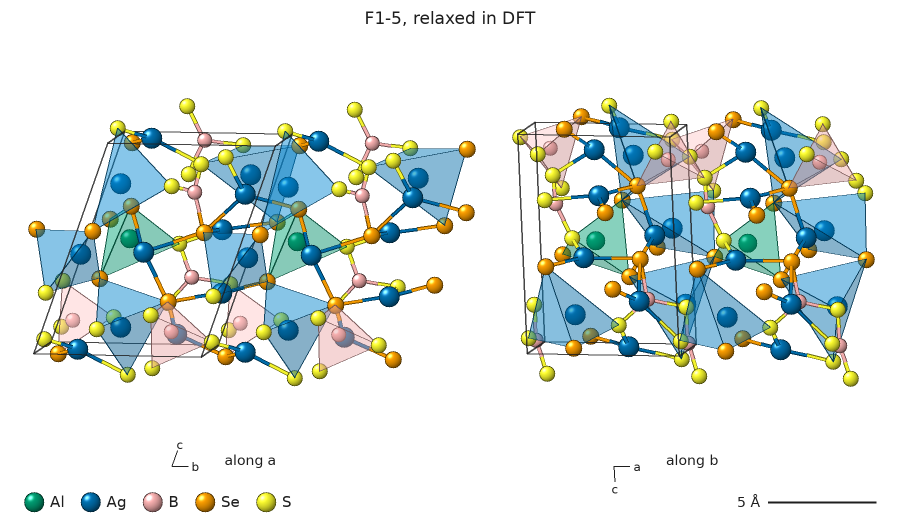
F1-5, relaxed in DFT, seen along a (left) and along b (right), with its conventional cell outlined. Polyhedra are drawn round Al, Ag and B where four to nine neighbours enclose it.

Volume 19.72 Å³/atom. Energy +3.7 meV/atom above DFT's lowest, where the learned potential had +4.0 above its own lowest of these.
On the final k-mesh, 3×3×3, the largest force is 0.042 eV/Å.
The gap is 1.24 eV, and the smallest direct one 1.41 eV.
The valence top lies at Y, and is, by the weights at the k-mesh's own edge, 45% Se p, 40% Ag d and 10% S p. Its inverse masses along x, y and z are 0.67, 0.67 and 0.98 per electron mass.
The conduction bottom lies at Γ, and is, by the weights at the k-mesh's own edge, 25% Ag s, 21% Se s, 16% Se p, 16% Ag d and 11% S s. Its inverse masses along x, y and z are 3.39, 2.96 and 3.33 per electron mass.
The relaxation and the bands in r²SCAN+rVV10 took 1755 s on 16 CPU cores (AMD EPYC).
In our DFT code, on that code's own k-mesh, r²SCAN without rVV10 gives a gap of 1.27 eV and the hybrid with 13.8% exact exchange 2.07 eV. That share is 1/ε∞, with ε∞ = 7.26 from r²SCAN's linear response for F1-1, since this one's own ε∞ wasn't calculated. Adding the shift gives 2.03 eV.
The bands nearest the valence top, in eV from it:
Γ: -0.96 -0.83 -0.68 -0.59 -0.52 -0.36 -0.29 -0.14 1.27 2.02 2.34 2.37 2.77 2.90 3.17 3.29
X: -1.16 -0.97 -0.92 -0.71 -0.61 -0.48 -0.31 -0.30 1.79 2.12 2.39 2.54 2.70 3.02 3.18 3.37
Y: -1.02 -0.91 -0.70 -0.67 -0.56 -0.40 -0.24 0.04 1.67 1.93 2.24 2.32 2.77 2.94 3.12 3.40
Z: -1.06 -0.97 -0.88 -0.73 -0.70 -0.52 -0.25 -0.18 1.95 2.12 2.39 2.45 2.70 2.77 3.12 3.27
R: -1.22 -0.95 -0.90 -0.83 -0.59 -0.52 -0.32 -0.17 1.92 2.20 2.33 2.66 2.81 2.94 3.05 3.22
T: -0.98 -0.97 -0.86 -0.69 -0.56 -0.48 -0.33 -0.03 1.73 2.08 2.40 2.57 2.73 2.92 3.20 3.29
U: -1.19 -1.10 -0.92 -0.79 -0.61 -0.55 -0.32 -0.23 2.02 2.12 2.30 2.58 2.82 2.88 3.22 3.55
V: -1.20 -0.92 -0.89 -0.69 -0.63 -0.44 -0.29 -0.15 1.81 1.97 2.43 2.45 2.79 3.10 3.16 3.43
0.5 of the way from Γ to X: -0.99 -0.86 -0.79 -0.76 -0.56 -0.40 -0.28 -0.27 1.67 2.00 2.35 2.44 2.64 3.04 3.21 3.37
0.5 of the way from Y to Γ: -0.98 -0.86 -0.74 -0.63 -0.53 -0.41 -0.27 -0.04 1.52 1.89 2.25 2.47 2.75 2.92 3.17 3.37
0.5 of the way from Γ to Z: -0.95 -0.83 -0.74 -0.68 -0.59 -0.51 -0.27 -0.19 1.67 1.99 2.28 2.53 2.71 2.88 3.13 3.36
0.5 of the way from R to Γ: -1.11 -1.03 -0.82 -0.73 -0.54 -0.46 -0.35 -0.21 1.79 2.06 2.32 2.49 2.80 2.92 3.19 3.28
0.5 of the way from Γ to T: -1.05 -0.91 -0.78 -0.67 -0.50 -0.43 -0.31 -0.14 1.62 2.04 2.24 2.50 2.72 2.90 3.16 3.48
0.5 of the way from U to Γ: -1.04 -0.97 -0.87 -0.77 -0.55 -0.45 -0.37 -0.23 1.81 2.04 2.32 2.47 2.81 2.94 3.25 3.34
0.5 of the way from Γ to V: -1.01 -0.91 -0.79 -0.66 -0.60 -0.43 -0.27 -0.16 1.73 1.91 2.38 2.54 2.64 2.90 3.21 3.34
The density of states per eV and atom, smeared by 0.1 eV, against the energy in eV from the valence top. An orbital's share counts only what lies in the atoms' spheres. Energies with no states are left out. Columns: total, B s, S p, Se p, Ag d.
-7.8: 0.15 0.03 0.02 0.01 0.00
-7.6: 0.18 0.03 0.02 0.01 0.01
-7.4: 0.09 0.01 0.01 0.00 0.01
-7.2: 0.15 0.02 0.02 0.00 0.01
-7.0: 0.15 0.01 0.02 0.01 0.01
-6.8: 0.25 0.02 0.03 0.01 0.01
-6.6: 0.34 0.02 0.05 0.01 0.02
-6.4: 0.29 0.01 0.04 0.01 0.02
-6.2: 0.29 0.00 0.04 0.02 0.03
-6.0: 0.19 0.00 0.02 0.01 0.02
-5.8: 0.51 0.00 0.05 0.04 0.08
-5.6: 0.57 0.00 0.06 0.04 0.10
-5.4: 0.49 0.00 0.04 0.04 0.11
-5.2: 0.66 0.00 0.05 0.06 0.20
-5.0: 0.88 0.00 0.05 0.08 0.34
-4.8: 1.12 0.00 0.06 0.10 0.49
-4.6: 1.32 0.00 0.05 0.11 0.67
-4.4: 1.44 0.00 0.06 0.10 0.78
-4.2: 1.54 0.00 0.05 0.08 0.90
-4.0: 1.61 0.00 0.05 0.07 1.00
-3.8: 1.81 0.00 0.05 0.06 1.21
-3.6: 1.86 0.00 0.05 0.05 1.31
-3.4: 1.87 0.00 0.04 0.04 1.38
-3.2: 1.90 0.00 0.03 0.04 1.43
-3.0: 1.40 0.00 0.04 0.04 1.01
-2.8: 1.02 0.00 0.05 0.04 0.61
-2.6: 0.92 0.00 0.06 0.05 0.46
-2.4: 0.77 0.00 0.05 0.06 0.33
-2.2: 0.63 0.00 0.05 0.06 0.23
-2.0: 0.59 0.00 0.05 0.07 0.19
-1.8: 0.60 0.00 0.06 0.07 0.18
-1.6: 0.58 0.00 0.05 0.08 0.17
-1.4: 0.63 0.00 0.06 0.10 0.17
-1.2: 0.64 0.00 0.05 0.12 0.17
-1.0: 0.54 0.00 0.04 0.12 0.14
-0.8: 0.52 0.00 0.04 0.12 0.13
-0.6: 0.49 0.00 0.03 0.12 0.13
-0.4: 0.49 0.00 0.03 0.13 0.13
-0.2: 0.36 0.00 0.02 0.11 0.09
0.0: 0.11 0.00 0.01 0.03 0.03
1.2: 0.01 0.00 0.00 0.00 0.00
1.4: 0.01 0.00 0.00 0.00 0.00
1.6: 0.05 0.00 0.00 0.00 0.00
1.8: 0.21 0.00 0.01 0.01 0.01
2.0: 0.31 0.00 0.01 0.02 0.02
2.2: 0.21 0.00 0.01 0.01 0.01
2.4: 0.35 0.00 0.02 0.02 0.02
2.6: 0.30 0.00 0.01 0.02 0.01
2.8: 0.32 0.00 0.01 0.02 0.01
3.0: 0.31 0.00 0.01 0.02 0.01
3.2: 0.33 0.01 0.01 0.02 0.01
3.4: 0.41 0.01 0.01 0.03 0.02
3.6: 0.33 0.01 0.01 0.02 0.01
3.8: 0.44 0.01 0.02 0.03 0.02
4.0: 0.42 0.01 0.02 0.03 0.02
4.2: 0.42 0.01 0.02 0.03 0.02
4.4: 0.39 0.02 0.02 0.02 0.01
4.6: 0.52 0.02 0.02 0.03 0.02
4.8: 0.52 0.02 0.02 0.03 0.02
5.0: 0.52 0.02 0.02 0.03 0.02
5.2: 0.47 0.02 0.02 0.03 0.01
5.4: 0.52 0.02 0.02 0.03 0.02
5.6: 0.48 0.02 0.02 0.03 0.01
5.8: 0.52 0.01 0.02 0.03 0.01
6.0: 0.52 0.01 0.02 0.03 0.01
6.2: 0.52 0.01 0.02 0.03 0.01
6.4: 0.50 0.01 0.02 0.03 0.01
6.6: 0.55 0.01 0.02 0.03 0.02
6.8: 0.52 0.01 0.02 0.03 0.01
7.0: 0.51 0.01 0.02 0.03 0.01

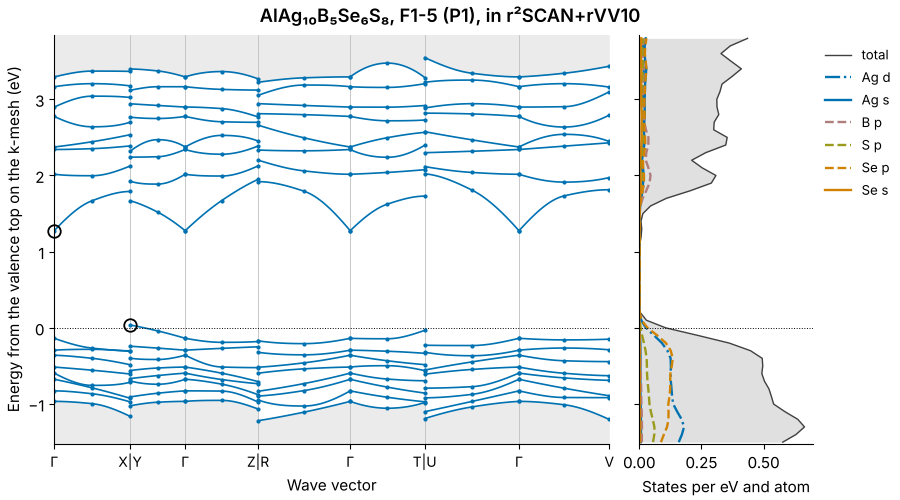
Bands and density of states of F1-5, in its cell of 30 atoms. The gap is 1.24 eV and indirect. The valence top lies at Y with most weight on Se p, and the conduction bottom at Γ with most on Ag s. Dots are calculated levels and lines join them in order of energy; only 16 bands round the valence top were kept, and any others lie in the grey areas. Rings mark the band edges.

F1-SQS, a special quasirandom structure of polymorph F1, has 30 atoms in the cell that was calculated.
Relaxed:
P1; a 7.490, b 8.615, c 10.421, α 70.4, β 89.1, γ 74.3
Al 0.876 0.785 0.109
Ag 0.397 0.765 0.285
Ag 0.617 0.626 0.533
Ag 0.392 0.682 0.043
Ag 0.529 0.082 0.108
Ag 0.884 0.014 0.789
Ag 0.208 0.603 0.504
Ag 0.319 0.357 0.214
Ag 0.135 0.115 0.553
Ag 0.743 0.369 0.790
Ag 0.411 0.209 0.826
B 0.588 0.268 0.494
B 0.792 0.989 0.336
B 0.020 0.500 0.952
B 0.259 0.654 0.758
B 0.062 0.106 0.092
Se 0.566 0.462 0.303
Se 0.611 0.888 0.951
Se 0.450 0.479 0.898
Se 0.660 0.018 0.489
Se 0.806 0.179 0.172
Se 0.881 0.742 0.354
S 0.058 0.296 0.924
S 0.356 0.290 0.575
S 0.012 0.683 0.791
S 0.802 0.286 0.586
S 0.315 0.800 0.604
S 0.244 0.069 0.233
S 0.981 0.508 0.120
S 0.091 0.921 0.021
Al has 4 Se/S at 2.25–2.45 Å; Ag has 2 to 4 Se/S at 2.43–3.24 Å (uncounted ones from 3.27); B has 3 or 4 Se/S at 1.78–2.10 Å.
By those neighbours, no two Al share an anion; the Ag polyhedra share corners with one another and form a three-dimensional network; the B polyhedra share corners with one another and form isolated groups. All the bonds between cations and anions together form a three-dimensional network.
Volume 20.26 Å³/atom. Energy +48.5 meV/atom above DFT's lowest, where the learned potential had +49.4 above its own lowest of these.
On the final k-mesh, 3×3×3, the largest force is 0.028 eV/Å.
The gap is 1.60 eV, and direct to within 0.005 eV.
The valence top lies at Γ, and is, by the weights at the k-mesh's own edge, 42% Ag d, 39% Se p and 14% S p. Its inverse masses along x, y and z are 2.02, 0.71 and 0.07 per electron mass.
The conduction bottom lies at Γ, and is, by the weights at the k-mesh's own edge, 26% Ag s, 21% Ag d, 16% Se s, 16% S s and 11% Se p. Its inverse masses along x, y and z are 3.04, 3.57 and 2.72 per electron mass.
The relaxation and the bands in r²SCAN+rVV10 took 2538 s on 16 CPU cores (Intel(R) Xeon(R) Processor).
In our DFT code, on that code's own k-mesh, r²SCAN without rVV10 gives a gap of 1.64 eV and the hybrid with 13.8% exact exchange 2.48 eV. That share is 1/ε∞, with ε∞ = 7.26 from r²SCAN's linear response for F1-1. Adding the shift gives 2.44 eV.

F2-1, one ordering of polymorph F2, has 60 atoms in the cell that was calculated.
Its relaxation, from the learned potential's structure, with the volume in Å³/atom, the pressure in GPa, the largest force in eV/Å and the energy in meV/atom above the last step's:
19.510 +0.68 0.186 +1.27
19.902 -0.10 0.177 +1.53
19.646 0.00 0.054 +0.06
19.655 +0.07 0.025 0.00
Relaxed:
P1; a 8.226, b 12.324, c 12.729, α 106.2, β 99.9, γ 101.4
Al 0.313 0.074 0.545
Al 0.778 0.581 0.021
Ag 0.706 0.911 0.589
Ag 0.790 0.124 0.507
Ag 0.046 0.180 0.350
Ag 0.498 0.733 0.669
Ag 0.950 0.919 0.097
Ag 0.396 0.831 0.369
Ag 0.002 0.787 0.699
Ag 0.946 0.835 0.321
Ag 0.471 0.230 0.390
Ag 0.877 0.539 0.739
Ag 0.194 0.419 0.093
Ag 0.246 0.619 0.005
Ag 0.142 0.748 0.487
Ag 0.922 0.258 0.153
Ag 0.462 0.407 0.593
Ag 0.624 0.242 0.967
Ag 0.534 0.295 0.185
Ag 0.429 0.348 0.825
Ag 0.085 0.779 0.926
Ag 0.806 0.320 0.810
B 0.815 0.007 0.875
B 0.049 0.077 0.728
B 0.031 0.485 0.494
B 0.663 0.003 0.232
B 0.705 0.577 0.444
B 0.315 0.510 0.368
B 0.541 0.579 0.220
B 0.522 0.990 0.003
B 0.153 0.509 0.725
B 0.202 0.085 0.953
Se 0.395 0.916 0.591
Se 0.780 0.829 0.826
Se 0.212 0.020 0.347
Se 0.724 0.178 0.282
Se 0.575 0.229 0.609
Se 0.833 0.753 0.484
Se 0.877 0.415 0.038
Se 0.264 0.332 0.287
Se 0.627 0.548 0.833
Se 0.243 0.681 0.768
Se 0.036 0.731 0.115
Se 0.323 0.262 0.982
S 0.324 0.009 0.039
S 0.622 0.910 0.086
S 0.097 0.136 0.619
S 0.683 0.935 0.338
S 0.189 0.009 0.798
S 0.594 0.031 0.891
S 0.850 0.090 0.766
S 0.499 0.566 0.498
S 0.822 0.489 0.519
S 0.142 0.412 0.579
S 0.558 0.625 0.100
S 0.125 0.438 0.828
S 0.691 0.514 0.285
S 0.099 0.536 0.387
S 0.353 0.604 0.271
S 0.994 0.082 0.008
Al has 4 Se/S at 2.30–2.42 Å; Ag has 3 or 4 Se/S at 2.45–3.09 Å (uncounted ones from 3.07); B has 3 or 4 Se/S at 1.78–2.11 Å.
By those neighbours, no two Al share an anion; the Ag polyhedra share corners and edges with one another and form a three-dimensional network; the B polyhedra share corners with one another and form chains. All the bonds between cations and anions together form a three-dimensional network.

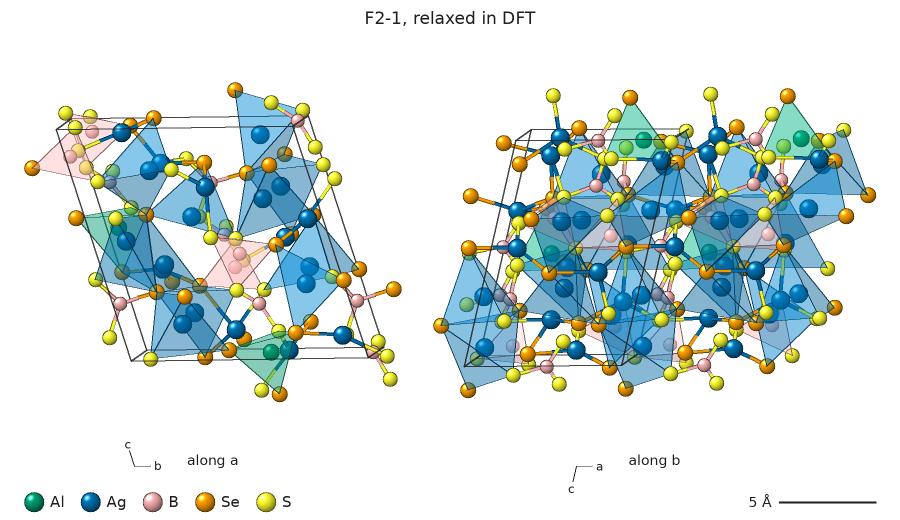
F2-1, relaxed in DFT, seen along a (left) and along b (right), with its conventional cell outlined. Polyhedra are drawn round Al, Ag and B where four to nine neighbours enclose it.

Volume 19.65 Å³/atom. Energy +3.5 meV/atom above DFT's lowest, where the learned potential had +1.7 above its own lowest of these.
On the final k-mesh, 3×2×2, the largest force is 0.069 eV/Å.
The gap is 1.19 eV, and the smallest direct one 1.29 eV.
The valence top lies at k = (0.000, 0.500, 0.500) in the calculated cell's axes, and is, by the weights at the k-mesh's own edge, 44% Se p, 41% Ag d and 10% S p. Its inverse masses along x, y and z are 0.76, 0.80 and 0.30 per electron mass.
The conduction bottom lies at k = (0.000, 0.000, 0.000) in the calculated cell's axes, and is, by the weights at the k-mesh's own edge, 28% Ag s, 26% Se s, 14% Ag d, 12% Se p and 9% S s. Its inverse masses along x, y and z are 3.29, 3.40 and 3.78 per electron mass.
The relaxation and the bands in r²SCAN+rVV10 took 6937 s on 16 CPU cores (AMD EPYC).
In our DFT code, on that code's own k-mesh, r²SCAN without rVV10 gives a gap of 1.23 eV and the hybrid with 13.8% exact exchange 2.03 eV. That share is 1/ε∞, with ε∞ = 7.26 from r²SCAN's linear response for F1-1, since this one's own ε∞ wasn't calculated. Adding the shift gives 1.99 eV.
The density of states per eV and atom, smeared by 0.1 eV, against the energy in eV from the valence top. An orbital's share counts only what lies in the atoms' spheres. Energies with no states are left out. Columns: total, S p, Se p, Ag d.
-8.0: 0.04 0.00 0.00 0.00
-7.8: 0.23 0.03 0.01 0.01
-7.6: 0.08 0.01 0.00 0.00
-7.4: 0.05 0.01 0.00 0.00
-7.2: 0.14 0.02 0.01 0.01
-7.0: 0.20 0.02 0.01 0.01
-6.8: 0.26 0.03 0.01 0.01
-6.6: 0.33 0.04 0.02 0.02
-6.4: 0.29 0.04 0.02 0.02
-6.2: 0.31 0.04 0.02 0.03
-6.0: 0.28 0.03 0.03 0.04
-5.8: 0.43 0.04 0.04 0.07
-5.6: 0.55 0.05 0.05 0.10
-5.4: 0.72 0.06 0.07 0.18
-5.2: 0.74 0.05 0.08 0.22
-5.0: 0.91 0.05 0.09 0.34
-4.8: 1.11 0.06 0.09 0.48
-4.6: 1.33 0.06 0.10 0.65
-4.4: 1.39 0.06 0.09 0.75
-4.2: 1.53 0.06 0.07 0.90
-4.0: 1.52 0.05 0.06 0.96
-3.8: 1.67 0.05 0.05 1.12
-3.6: 1.91 0.04 0.04 1.37
-3.4: 2.17 0.04 0.04 1.64
-3.2: 1.95 0.04 0.03 1.48
-3.0: 1.31 0.04 0.04 0.89
-2.8: 0.96 0.05 0.04 0.56
-2.6: 0.83 0.05 0.05 0.40
-2.4: 0.72 0.05 0.06 0.30
-2.2: 0.68 0.06 0.07 0.24
-2.0: 0.56 0.05 0.07 0.18
-1.8: 0.61 0.06 0.09 0.18
-1.6: 0.64 0.06 0.10 0.18
-1.4: 0.66 0.06 0.11 0.18
-1.2: 0.56 0.05 0.10 0.15
-1.0: 0.54 0.04 0.11 0.14
-0.8: 0.53 0.04 0.12 0.14
-0.6: 0.52 0.04 0.13 0.14
-0.4: 0.34 0.02 0.10 0.09
-0.2: 0.31 0.01 0.10 0.08
0.0: 0.11 0.01 0.03 0.03
1.2: 0.01 0.00 0.00 0.00
1.6: 0.10 0.00 0.01 0.01
1.8: 0.26 0.01 0.01 0.01
2.0: 0.21 0.01 0.01 0.01
2.2: 0.27 0.01 0.02 0.01
2.4: 0.28 0.01 0.02 0.01
2.6: 0.33 0.01 0.02 0.01
2.8: 0.33 0.01 0.02 0.01
3.0: 0.37 0.01 0.03 0.02
3.2: 0.39 0.01 0.03 0.02
3.4: 0.36 0.01 0.03 0.02
3.6: 0.34 0.01 0.02 0.01
3.8: 0.41 0.01 0.03 0.02
4.0: 0.44 0.02 0.03 0.02
4.2: 0.44 0.02 0.03 0.02
4.4: 0.50 0.02 0.03 0.02
4.6: 0.48 0.02 0.03 0.02
4.8: 0.52 0.02 0.03 0.02
5.0: 0.49 0.02 0.03 0.02
5.2: 0.49 0.02 0.03 0.01
5.4: 0.53 0.02 0.03 0.02
5.6: 0.50 0.02 0.03 0.01
5.8: 0.53 0.02 0.03 0.01
6.0: 0.48 0.02 0.03 0.01
6.2: 0.45 0.02 0.03 0.01
6.4: 0.48 0.02 0.03 0.01

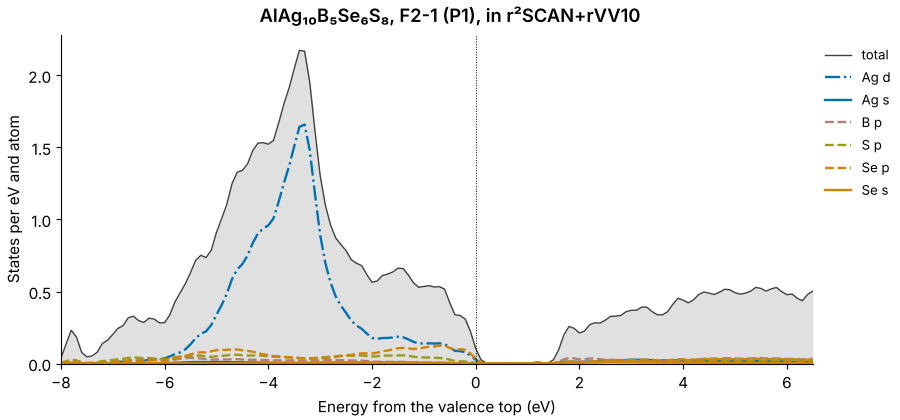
Density of states of F2-1, smeared by 0.1 eV. The gap on the k-mesh is 1.19 eV. The valence top has most weight on Se p, and the conduction bottom on Ag s. No bands along a path were calculated for this cell of 60 atoms.

F2-253, an ordering of polymorph F2, has 60 atoms in the cell that was calculated.
Relaxed:
P1; a 8.276, b 12.269, c 12.746, α 106.4, β 100.1, γ 100.9
Al 0.299 0.071 0.537
Al 0.789 0.586 0.032
Ag 0.711 0.914 0.599
Ag 0.748 0.116 0.502
Ag 0.025 0.164 0.340
Ag 0.480 0.761 0.679
Ag 0.954 0.924 0.099
Ag 0.339 0.824 0.324
Ag 0.013 0.790 0.694
Ag 0.949 0.857 0.325
Ag 0.484 0.224 0.394
Ag 0.884 0.529 0.744
Ag 0.203 0.421 0.084
Ag 0.263 0.632 0.009
Ag 0.131 0.741 0.468
Ag 0.967 0.263 0.162
Ag 0.472 0.407 0.595
Ag 0.642 0.247 0.996
Ag 0.503 0.300 0.197
Ag 0.459 0.348 0.836
Ag 0.068 0.774 0.921
Ag 0.807 0.321 0.825
B 0.821 0.010 0.875
B 0.043 0.074 0.722
B 0.031 0.483 0.494
B 0.658 0.000 0.225
B 0.713 0.581 0.447
B 0.305 0.497 0.365
B 0.542 0.576 0.224
B 0.526 0.987 0.998
B 0.158 0.509 0.723
B 0.207 0.083 0.948
Se 0.392 0.905 0.556
Se 0.783 0.832 0.819
Se 0.719 0.176 0.271
Se 0.556 0.227 0.622
Se 0.835 0.757 0.484
Se 0.496 0.575 0.509
Se 0.887 0.421 0.054
Se 0.644 0.552 0.844
Se 0.244 0.682 0.775
Se 0.047 0.740 0.122
Se 0.138 0.430 0.834
Se 0.333 0.259 0.984
S 0.325 0.001 0.030
S 0.216 0.035 0.351
S 0.627 0.905 0.079
S 0.067 0.116 0.599
S 0.658 0.930 0.331
S 0.192 0.012 0.791
S 0.602 0.037 0.892
S 0.853 0.096 0.769
S 0.829 0.494 0.526
S 0.269 0.332 0.304
S 0.145 0.412 0.579
S 0.568 0.630 0.110
S 0.692 0.511 0.290
S 0.089 0.526 0.380
S 0.347 0.591 0.266
S 0.003 0.082 0.006
Al has 4 Se/S at 2.24–2.42 Å; Ag has 3 to 5 Se/S at 2.45–3.21 Å (uncounted ones from 3.08); B has 3 or 4 Se/S at 1.78–2.10 Å.
By those neighbours, no two Al share an anion; the Ag polyhedra share corners and edges with one another and form a three-dimensional network; the B polyhedra share corners with one another and form chains. All the bonds between cations and anions together form a three-dimensional network.
Volume 19.71 Å³/atom. Energy +10.8 meV/atom above DFT's lowest, where the learned potential had +9.7 above its own lowest of these.
On the final k-mesh, 3×2×2, the largest force is 0.013 eV/Å.
The gap is 1.16 eV, and the smallest direct one 1.23 eV.
The valence top lies at k = (0.000, 0.500, 0.500) in the calculated cell's axes, and is, by the weights at the k-mesh's own edge, 44% Se p, 41% Ag d and 10% S p. Its inverse masses along x, y and z are 0.72, 0.58 and 0.55 per electron mass.
The conduction bottom lies at k = (0.000, 0.000, 0.000) in the calculated cell's axes, and is, by the weights at the k-mesh's own edge, 28% Ag s, 25% Se s, 15% Ag d, 11% Se p and 11% S s. Its inverse masses along x, y and z are 3.36, 3.53 and 3.79 per electron mass.
The relaxation and the bands in r²SCAN+rVV10 took 4110 s on 16 CPU cores (Intel(R) Xeon(R) Processor), not counting earlier runs of it.
In our DFT code, on that code's own k-mesh, r²SCAN without rVV10 gives a gap of 1.20 eV and the hybrid with 13.8% exact exchange 1.99 eV. That share is 1/ε∞, with ε∞ = 7.26 from r²SCAN's linear response for F1-1, since this one's own ε∞ wasn't calculated. Adding the shift gives 1.96 eV.

F2-37, an ordering of polymorph F2, has 60 atoms in the cell that was calculated.
Its relaxation, from the learned potential's structure, with the volume in Å³/atom, the pressure in GPa, the largest force in eV/Å and the energy in meV/atom above the last step's:
19.612 +2.43 7.911 +163.54
19.222 +3.16 7.950 +163.49
19.229 +2.79 6.743 +119.17
19.262 +2.52 5.934 +94.15
19.228 +2.19 5.018 +69.74
19.291 +1.93 4.232 +51.26
19.393 +1.36 3.217 +32.03
19.365 +1.20 2.506 +21.17
19.486 +0.78 1.858 +12.83
19.595 +0.48 1.263 +7.71
19.671 +0.24 0.876 +4.27
19.672 +0.17 0.457 +2.32
19.725 -0.04 0.312 +1.51
19.722 -0.02 0.319 +1.30
19.725 -0.10 0.397 +1.40
19.732 -0.01 0.224 +0.82
19.666 +0.08 0.415 +0.94
19.671 +0.05 0.178 +0.46
19.700 -0.02 0.160 +0.39
19.676 +0.07 0.257 +0.29
19.676 +0.06 0.224 +0.48
19.680 +0.03 0.144 +0.20
19.680 +0.02 0.120 +0.21
19.674 +0.06 0.092 +0.09
19.668 +0.08 0.099 +0.11
19.686 +0.02 0.038 0.00
Relaxed:
P1; a 8.267, b 12.315, c 12.712, α 106.5, β 99.8, γ 101.3
Al 0.311 0.072 0.545
Al 0.778 0.580 0.019
Ag 0.694 0.906 0.586
Ag 0.793 0.122 0.509
Ag 0.049 0.180 0.344
Ag 0.488 0.729 0.679
Ag 0.952 0.916 0.097
Ag 0.397 0.831 0.369
Ag 0.005 0.783 0.700
Ag 0.940 0.835 0.319
Ag 0.461 0.228 0.390
Ag 0.869 0.531 0.738
Ag 0.192 0.417 0.092
Ag 0.255 0.620 0.011
Ag 0.137 0.747 0.478
Ag 0.906 0.274 0.165
Ag 0.464 0.409 0.595
Ag 0.628 0.238 0.964
Ag 0.539 0.293 0.185
Ag 0.438 0.343 0.821
Ag 0.101 0.780 0.927
Ag 0.809 0.313 0.807
B 0.809 0.003 0.870
B 0.049 0.076 0.727
B 0.033 0.487 0.495
B 0.663 0.004 0.233
B 0.705 0.578 0.445
B 0.317 0.510 0.369
B 0.544 0.580 0.222
B 0.524 0.990 0.001
B 0.157 0.521 0.727
B 0.211 0.090 0.952
Se 0.388 0.912 0.591
Se 0.782 0.827 0.823
Se 0.210 0.016 0.346
Se 0.724 0.179 0.290
Se 0.572 0.227 0.608
Se 0.834 0.754 0.487
Se 0.877 0.414 0.034
Se 0.266 0.332 0.284
Se 0.622 0.548 0.834
Se 0.037 0.729 0.113
Se 0.331 0.265 0.980
Se 0.994 0.090 0.016
S 0.329 0.012 0.039
S 0.624 0.911 0.086
S 0.097 0.137 0.620
S 0.682 0.933 0.338
S 0.189 0.009 0.797
S 0.589 0.026 0.885
S 0.848 0.087 0.763
S 0.500 0.568 0.500
S 0.824 0.490 0.521
S 0.234 0.680 0.764
S 0.146 0.418 0.583
S 0.564 0.629 0.104
S 0.122 0.449 0.829
S 0.691 0.514 0.286
S 0.099 0.535 0.385
S 0.355 0.603 0.270
Al has 4 Se/S at 2.31–2.42 Å; Ag has 2 to 4 Se/S at 2.46–3.05 Å (uncounted ones from 3.12); B has 3 or 4 Se/S at 1.79–2.10 Å.
By those neighbours, no two Al share an anion; the Ag polyhedra share corners and edges with one another and form a three-dimensional network; the B polyhedra share corners with one another and form chains. All the bonds between cations and anions together form a three-dimensional network.

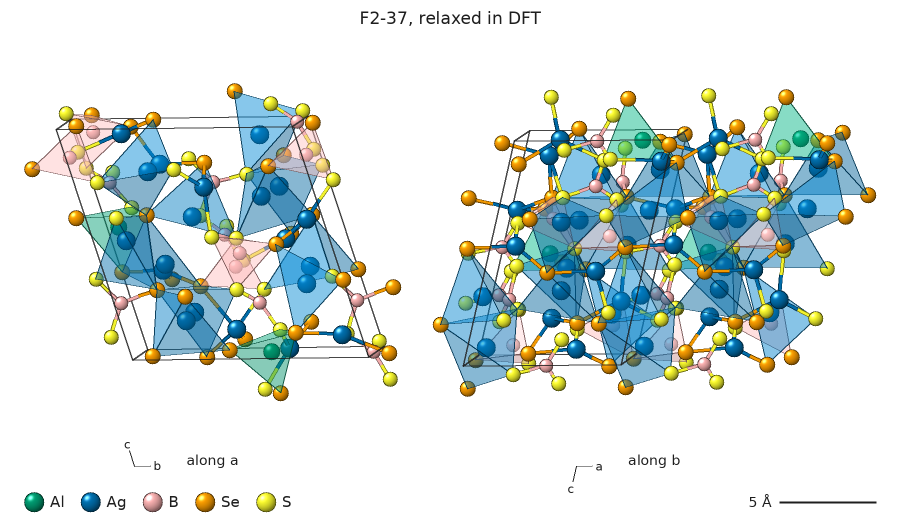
F2-37, relaxed in DFT, seen along a (left) and along b (right), with its conventional cell outlined. Polyhedra are drawn round Al, Ag and B where four to nine neighbours enclose it.

Volume 19.69 Å³/atom. Energy +7.2 meV/atom above DFT's lowest, where the learned potential had +5.4 above its own lowest of these.
On the final k-mesh, 3×2×2, the largest force is 0.078 eV/Å.
The gap is 1.19 eV, and the smallest direct one 1.26 eV.
The valence top lies at k = (0.000, 0.500, 0.500) in the calculated cell's axes, and is, by the weights at the k-mesh's own edge, 48% Se p, 39% Ag d and 8% S p. Its inverse masses along x, y and z are 0.94, 0.82 and 0.37 per electron mass.
The conduction bottom lies at k = (0.000, 0.000, 0.000) in the calculated cell's axes, and is, by the weights at the k-mesh's own edge, 28% Ag s, 26% Se s, 15% Ag d, 11% Se p and 10% S s. Its inverse masses along x, y and z are 3.25, 3.36 and 3.83 per electron mass.
The relaxation and the bands in r²SCAN+rVV10 took 20701 s on 16 CPU cores (AMD EPYC).
In our DFT code, on that code's own k-mesh, r²SCAN without rVV10 gives a gap of 1.22 eV and the hybrid with 13.8% exact exchange 2.02 eV. That share is 1/ε∞, with ε∞ = 7.26 from r²SCAN's linear response for F1-1, since this one's own ε∞ wasn't calculated. Adding the shift gives 1.98 eV.
The density of states per eV and atom, smeared by 0.1 eV, against the energy in eV from the valence top. An orbital's share counts only what lies in the atoms' spheres. Energies with no states are left out. Columns: total, S p, Se p, Ag d.
-8.0: 0.02 0.00 0.00 0.00
-7.8: 0.23 0.03 0.01 0.01
-7.6: 0.09 0.01 0.00 0.00
-7.4: 0.05 0.01 0.00 0.00
-7.2: 0.14 0.02 0.00 0.01
-7.0: 0.20 0.03 0.01 0.01
-6.8: 0.22 0.03 0.01 0.01
-6.6: 0.30 0.04 0.02 0.02
-6.4: 0.28 0.03 0.02 0.02
-6.2: 0.35 0.04 0.03 0.03
-6.0: 0.31 0.03 0.03 0.04
-5.8: 0.47 0.04 0.04 0.07
-5.6: 0.56 0.05 0.05 0.10
-5.4: 0.70 0.06 0.07 0.18
-5.2: 0.71 0.05 0.08 0.22
-5.0: 0.91 0.05 0.09 0.34
-4.8: 1.11 0.06 0.09 0.48
-4.6: 1.34 0.06 0.10 0.66
-4.4: 1.34 0.05 0.09 0.73
-4.2: 1.51 0.06 0.07 0.89
-4.0: 1.56 0.05 0.06 0.99
-3.8: 1.66 0.04 0.05 1.12
-3.6: 1.93 0.04 0.04 1.39
-3.4: 2.20 0.04 0.04 1.66
-3.2: 1.93 0.04 0.04 1.45
-3.0: 1.28 0.04 0.04 0.87
-2.8: 0.95 0.05 0.04 0.55
-2.6: 0.83 0.05 0.06 0.40
-2.4: 0.75 0.06 0.06 0.31
-2.2: 0.68 0.06 0.07 0.24
-2.0: 0.57 0.05 0.07 0.18
-1.8: 0.59 0.05 0.08 0.18
-1.6: 0.65 0.06 0.10 0.19
-1.4: 0.65 0.06 0.11 0.18
-1.2: 0.56 0.05 0.10 0.15
-1.0: 0.56 0.05 0.11 0.15
-0.8: 0.54 0.04 0.12 0.14
-0.6: 0.48 0.04 0.11 0.13
-0.4: 0.32 0.02 0.09 0.08
-0.2: 0.33 0.02 0.10 0.08
0.0: 0.10 0.01 0.03 0.02
1.2: 0.01 0.00 0.00 0.00
1.4: 0.01 0.00 0.00 0.00
1.6: 0.10 0.00 0.01 0.01
1.8: 0.23 0.01 0.01 0.01
2.0: 0.22 0.01 0.01 0.01
2.2: 0.31 0.01 0.02 0.02
2.4: 0.28 0.01 0.02 0.01
2.6: 0.33 0.01 0.02 0.01
2.8: 0.33 0.01 0.02 0.01
3.0: 0.36 0.01 0.02 0.02
3.2: 0.39 0.01 0.03 0.02
3.4: 0.38 0.01 0.03 0.02
3.6: 0.34 0.01 0.02 0.01
3.8: 0.42 0.02 0.03 0.02
4.0: 0.42 0.02 0.03 0.02
4.2: 0.47 0.02 0.03 0.02
4.4: 0.48 0.02 0.03 0.02
4.6: 0.47 0.02 0.03 0.02
4.8: 0.50 0.02 0.03 0.02
5.0: 0.49 0.02 0.03 0.02
5.2: 0.49 0.02 0.03 0.01
5.4: 0.53 0.02 0.03 0.02
5.6: 0.51 0.02 0.03 0.01
5.8: 0.52 0.02 0.03 0.01
6.0: 0.48 0.02 0.03 0.01
6.2: 0.46 0.02 0.03 0.01
6.4: 0.48 0.02 0.03 0.01

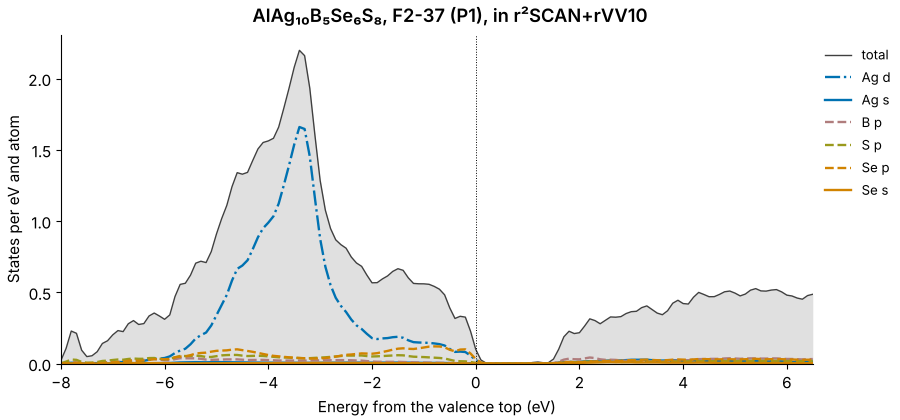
Density of states of F2-37, smeared by 0.1 eV. The gap on the k-mesh is 1.19 eV. The valence top has most weight on Se p, and the conduction bottom on Ag s. No bands along a path were calculated for this cell of 60 atoms.

F2-476, an ordering of polymorph F2, has 60 atoms in the cell that was calculated.
Relaxed:
P1; a 8.311, b 12.254, c 12.784, α 107.0, β 99.6, γ 101.9
Al 0.341 0.077 0.542
Al 0.767 0.573 0.017
Ag 0.700 0.917 0.578
Ag 0.806 0.129 0.505
Ag 0.059 0.181 0.354
Ag 0.477 0.763 0.676
Ag 0.856 0.841 0.011
Ag 0.403 0.839 0.365
Ag 0.001 0.778 0.728
Ag 0.967 0.838 0.336
Ag 0.479 0.232 0.385
Ag 0.877 0.536 0.744
Ag 0.173 0.408 0.105
Ag 0.219 0.600 0.017
Ag 0.166 0.754 0.498
Ag 0.904 0.245 0.141
Ag 0.476 0.402 0.596
Ag 0.605 0.241 0.960
Ag 0.546 0.302 0.189
Ag 0.398 0.341 0.816
Ag 0.155 0.791 0.959
Ag 0.776 0.311 0.796
B 0.808 0.002 0.870
B 0.050 0.076 0.734
B 0.047 0.488 0.497
B 0.674 0.002 0.231
B 0.718 0.594 0.448
B 0.314 0.514 0.368
B 0.540 0.584 0.221
B 0.516 0.991 0.003
B 0.155 0.513 0.729
B 0.195 0.085 0.954
Se 0.228 0.019 0.346
Se 0.738 0.179 0.283
Se 0.123 0.154 0.629
Se 0.863 0.767 0.506
Se 0.503 0.581 0.511
Se 0.820 0.483 0.519
Se 0.869 0.406 0.026
Se 0.271 0.334 0.288
Se 0.619 0.542 0.830
Se 0.252 0.688 0.780
Se 0.017 0.731 0.117
Se 0.317 0.264 0.987
S 0.324 0.016 0.044
S 0.407 0.924 0.584
S 0.766 0.836 0.810
S 0.607 0.906 0.084
S 0.585 0.224 0.595
S 0.701 0.933 0.336
S 0.184 0.005 0.800
S 0.589 0.029 0.891
S 0.851 0.091 0.766
S 0.162 0.422 0.584
S 0.540 0.608 0.090
S 0.108 0.438 0.825
S 0.699 0.531 0.289
S 0.101 0.538 0.387
S 0.353 0.608 0.271
S 0.986 0.072 0.005
Al has 4 Se/S at 2.23–2.49 Å; Ag has 3 or 4 Se/S at 2.41–3.09 Å (uncounted ones from 3.16); B has 3 or 4 Se/S at 1.78–2.10 Å.
By those neighbours, no two Al share an anion; the Ag polyhedra share corners and edges with one another and form a three-dimensional network; the B polyhedra share corners with one another and form chains. All the bonds between cations and anions together form a three-dimensional network.
Volume 19.70 Å³/atom. Energy +15.1 meV/atom above DFT's lowest, where the learned potential had +15.4 above its own lowest of these.
On the final k-mesh, 3×2×2, the largest force is 0.025 eV/Å.
The gap is 1.24 eV, and the smallest direct one 1.26 eV.
The valence top lies at k = (0.000, 0.500, 0.000) in the calculated cell's axes, and is, by the weights at the k-mesh's own edge, 43% Ag d, 39% Se p and 12% S p. Its inverse masses along x, y and z are 0.07, -0.35 and 0.51 per electron mass.
The conduction bottom lies at k = (0.000, 0.000, 0.000) in the calculated cell's axes, and is, by the weights at the k-mesh's own edge, 28% Ag s, 24% Se s, 15% Ag d, 11% S s and 10% Se p. Its inverse masses along x, y and z are 3.33, 3.11 and 3.72 per electron mass.
The relaxation and the bands in r²SCAN+rVV10 took 33976 s on 16 CPU cores (AMD EPYC).
In our DFT code, on that code's own k-mesh, r²SCAN without rVV10 gives a gap of 1.28 eV and the hybrid with 13.8% exact exchange 2.09 eV. That share is 1/ε∞, with ε∞ = 7.26 from r²SCAN's linear response for F1-1, since this one's own ε∞ wasn't calculated. Adding the shift gives 2.06 eV.

F3-1, one ordering of polymorph F3, has 30 atoms in the cell that was calculated.
Its relaxation, from the learned potential's structure, with the volume in Å³/atom, the pressure in GPa, the largest force in eV/Å and the energy in meV/atom above the last step's:
19.334 +0.76 0.192 +1.51
19.723 -0.11 0.194 +1.43
19.563 +0.03 0.042 +0.08
19.541 +0.04 0.042 +0.10
19.573 +0.05 0.033 +0.04
19.668 -0.03 0.081 +0.08
19.633 +0.03 0.034 -0.07
19.538 +0.14 0.060 +0.15
19.548 +0.13 0.043 +0.08
19.683 -0.08 0.174 +1.22
19.579 +0.05 0.022 0.00
Relaxed:
P1; a 7.253, b 8.205, c 10.940, α 68.2, β 82.0, γ 76.7
Al 0.404 0.244 0.532
Ag 0.510 0.898 0.326
Ag 0.388 0.733 0.608
Ag 0.386 0.327 0.846
Ag 0.585 0.192 0.092
Ag 0.981 0.114 0.829
Ag 0.903 0.087 0.468
Ag 0.564 0.501 0.155
Ag 0.843 0.432 0.508
Ag 0.338 0.875 0.857
Ag 0.762 0.870 0.777
B 0.117 0.051 0.141
B 0.197 0.679 0.352
B 0.004 0.452 0.001
B 0.769 0.573 0.783
B 0.957 0.733 0.141
Se 0.584 0.177 0.354
Se 0.369 0.012 0.034
Se 0.633 0.211 0.684
Se 0.538 0.549 0.907
Se 0.177 0.049 0.622
Se 0.739 0.639 0.273
S 0.970 0.689 0.977
S 0.999 0.423 0.843
S 0.257 0.532 0.518
S 0.747 0.700 0.612
S 0.191 0.598 0.222
S 0.056 0.284 0.155
S 0.145 0.915 0.329
S 0.917 0.992 0.080
Al has 4 Se/S at 2.32–2.41 Å; Ag has 3 or 4 Se/S at 2.56–2.96 Å; B has 3 or 4 Se/S at 1.76–2.07 Å.
By those neighbours, no two Al share an anion; the Ag polyhedra share corners and edges with one another and form a three-dimensional network; the B polyhedra share corners with one another and form chains. All the bonds between cations and anions together form a three-dimensional network.

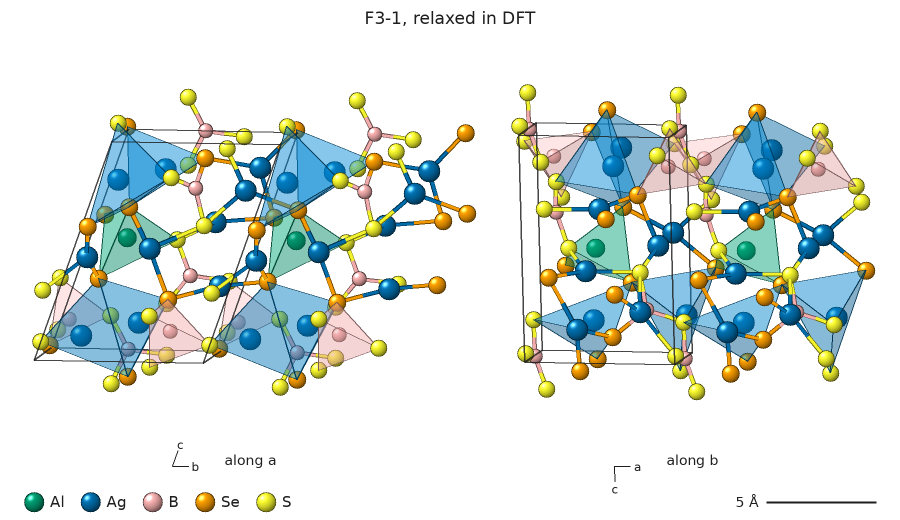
F3-1, relaxed in DFT, seen along a (left) and along b (right), with its conventional cell outlined. Polyhedra are drawn round Al, Ag and B where four to nine neighbours enclose it.

Volume 19.58 Å³/atom. Energy +3.1 meV/atom above DFT's lowest, where the learned potential had +2.1 above its own lowest of these.
On the final k-mesh, 4×3×3, the largest force is 0.035 eV/Å.
The gap is 1.05 eV, and the smallest direct one 1.24 eV.
The valence top lies at Y, and is, by the weights at the k-mesh's own edge, 46% Se p, 40% Ag d and 9% S p. Its inverse masses along x, y and z are 0.85, 1.01 and 1.34 per electron mass.
The conduction bottom lies at Γ, and is, by the weights at the k-mesh's own edge, 28% Ag s, 27% Se s, 13% Ag d, 11% S s and 7% Se p. Its inverse masses along x, y and z are 3.08, 3.43 and 4.47 per electron mass.
The relaxation and the bands in r²SCAN+rVV10 took 12453 s on 16 CPU cores (Intel(R) Xeon(R) Processor).
In our DFT code, on that code's own k-mesh, r²SCAN without rVV10 gives a gap of 1.08 eV and the hybrid with 13.8% exact exchange 1.87 eV. That share is 1/ε∞, with ε∞ = 7.26 from r²SCAN's linear response for F1-1, since this one's own ε∞ wasn't calculated. Adding the shift gives 1.84 eV.
The bands nearest the valence top, in eV from it:
Γ: -1.10 -0.92 -0.75 -0.69 -0.48 -0.34 -0.20 -0.14 1.10 2.00 2.29 2.42 2.66 2.92 3.03 3.08
X: -1.17 -1.13 -1.08 -1.02 -0.56 -0.36 -0.26 -0.08 1.76 1.80 2.45 2.55 2.63 2.83 3.13 3.29
Y: -1.11 -0.90 -0.87 -0.61 -0.54 -0.34 -0.32 0.05 1.69 1.88 2.28 2.31 2.63 2.74 3.07 3.24
Z: -1.11 -1.00 -0.89 -0.78 -0.66 -0.47 -0.33 -0.18 1.79 1.97 2.23 2.34 2.63 2.92 2.96 3.18
R: -1.26 -1.07 -0.96 -0.90 -0.78 -0.56 -0.44 -0.21 1.66 2.28 2.31 2.55 2.83 2.92 3.15 3.32
T: -1.12 -1.04 -0.88 -0.87 -0.61 -0.43 -0.23 -0.17 1.74 2.00 2.33 2.50 2.71 2.88 3.05 3.14
U: -1.34 -1.13 -1.05 -0.95 -0.72 -0.65 -0.39 -0.17 1.74 2.19 2.23 2.56 2.89 2.96 3.10 3.33
V: -1.19 -1.08 -0.98 -0.92 -0.86 -0.39 -0.28 -0.20 1.67 1.91 2.33 2.55 2.80 3.04 3.16 3.18
0.5 of the way from Γ to X: -1.15 -1.09 -0.99 -0.88 -0.50 -0.34 -0.26 -0.11 1.50 1.88 2.32 2.46 2.60 2.92 3.05 3.26
0.5 of the way from Y to Γ: -1.03 -0.93 -0.86 -0.64 -0.47 -0.38 -0.28 -0.05 1.41 1.90 2.24 2.42 2.71 2.82 3.09 3.16
0.5 of the way from Γ to Z: -1.02 -0.92 -0.86 -0.73 -0.55 -0.45 -0.31 -0.17 1.52 1.97 2.14 2.45 2.68 2.84 3.02 3.22
0.5 of the way from R to Γ: -1.18 -1.12 -0.89 -0.82 -0.60 -0.51 -0.41 -0.17 1.61 2.02 2.30 2.51 2.85 2.98 3.07 3.24
0.5 of the way from Γ to T: -1.10 -1.00 -0.93 -0.74 -0.52 -0.36 -0.31 -0.17 1.52 2.01 2.16 2.50 2.73 2.89 2.97 3.23
0.5 of the way from U to Γ: -1.15 -1.10 -0.93 -0.87 -0.59 -0.50 -0.40 -0.12 1.62 1.89 2.36 2.51 2.78 2.90 3.12 3.24
0.5 of the way from Γ to V: -1.13 -1.04 -0.94 -0.77 -0.57 -0.35 -0.28 -0.19 1.64 1.84 2.28 2.57 2.67 2.84 3.07 3.27
The density of states per eV and atom, smeared by 0.1 eV, against the energy in eV from the valence top. An orbital's share counts only what lies in the atoms' spheres. Energies with no states are left out. Columns: total, S p, Se p, Ag d.
-8.0: 0.21 0.02 0.01 0.01
-7.8: 0.12 0.01 0.00 0.00
-7.6: 0.03 0.00 0.00 0.00
-7.4: 0.08 0.01 0.00 0.00
-7.2: 0.12 0.01 0.01 0.01
-7.0: 0.17 0.02 0.01 0.01
-6.8: 0.23 0.03 0.01 0.01
-6.6: 0.32 0.04 0.01 0.02
-6.4: 0.39 0.05 0.02 0.03
-6.2: 0.29 0.03 0.02 0.03
-6.0: 0.29 0.03 0.03 0.04
-5.8: 0.51 0.05 0.05 0.08
-5.6: 0.51 0.04 0.05 0.10
-5.4: 0.58 0.04 0.06 0.14
-5.2: 0.78 0.05 0.09 0.24
-5.0: 0.94 0.05 0.10 0.36
-4.8: 1.13 0.06 0.11 0.49
-4.6: 1.26 0.06 0.10 0.59
-4.4: 1.45 0.06 0.09 0.80
-4.2: 1.66 0.06 0.08 1.01
-4.0: 1.62 0.05 0.07 1.03
-3.8: 1.65 0.05 0.05 1.11
-3.6: 1.82 0.04 0.04 1.31
-3.4: 2.00 0.04 0.04 1.50
-3.2: 1.95 0.04 0.04 1.44
-3.0: 1.39 0.05 0.04 0.94
-2.8: 0.96 0.05 0.04 0.55
-2.6: 0.83 0.05 0.05 0.41
-2.4: 0.75 0.05 0.07 0.32
-2.2: 0.63 0.05 0.07 0.24
-2.0: 0.54 0.04 0.07 0.18
-1.8: 0.61 0.05 0.08 0.19
-1.6: 0.60 0.06 0.08 0.17
-1.4: 0.65 0.07 0.10 0.17
-1.2: 0.62 0.06 0.11 0.17
-1.0: 0.63 0.05 0.12 0.16
-0.8: 0.39 0.03 0.09 0.10
-0.6: 0.37 0.02 0.09 0.09
-0.4: 0.46 0.03 0.13 0.12
-0.2: 0.37 0.02 0.11 0.09
0.0: 0.10 0.00 0.03 0.02
1.4: 0.02 0.00 0.00 0.00
1.6: 0.15 0.01 0.01 0.01
1.8: 0.25 0.01 0.01 0.01
2.0: 0.20 0.01 0.01 0.01
2.2: 0.21 0.01 0.01 0.01
2.4: 0.35 0.01 0.02 0.02
2.6: 0.30 0.01 0.02 0.01
2.8: 0.33 0.01 0.02 0.01
3.0: 0.39 0.01 0.02 0.02
3.2: 0.42 0.01 0.03 0.02
3.4: 0.40 0.01 0.03 0.02
3.6: 0.37 0.01 0.02 0.02
3.8: 0.39 0.01 0.03 0.02
4.0: 0.42 0.01 0.03 0.02
4.2: 0.42 0.01 0.03 0.02
4.4: 0.42 0.01 0.02 0.01
4.6: 0.44 0.02 0.03 0.01
4.8: 0.53 0.02 0.03 0.02
5.0: 0.48 0.02 0.03 0.01
5.2: 0.49 0.02 0.03 0.01
5.4: 0.49 0.02 0.03 0.01
5.6: 0.46 0.02 0.03 0.01
5.8: 0.53 0.02 0.03 0.02
6.0: 0.54 0.02 0.03 0.02
6.2: 0.52 0.02 0.03 0.02
6.4: 0.53 0.02 0.03 0.02
6.6: 0.56 0.02 0.03 0.02
6.8: 0.52 0.02 0.03 0.02
7.0: 0.51 0.02 0.03 0.01

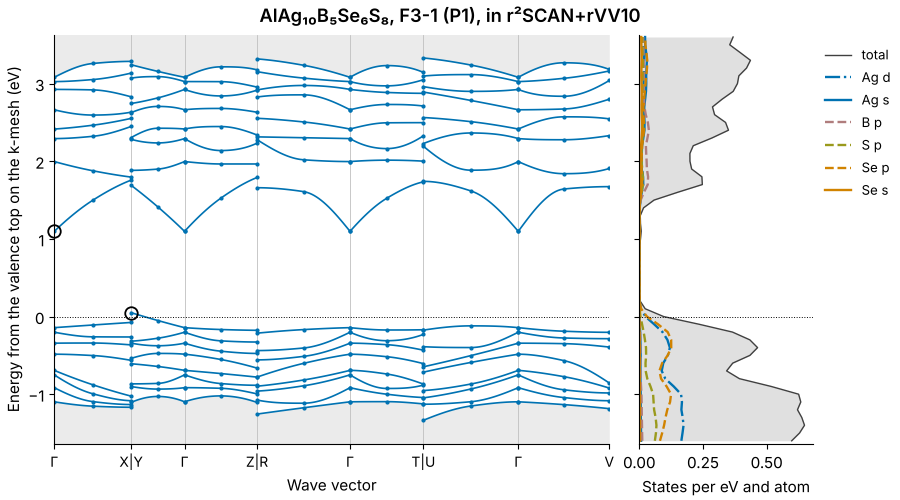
Bands and density of states of F3-1, in its cell of 30 atoms. The gap is 1.05 eV and indirect. The valence top lies at Y with most weight on Se p, and the conduction bottom at Γ with most on Ag s. Dots are calculated levels and lines join them in order of energy; only 16 bands round the valence top were kept, and any others lie in the grey areas. Rings mark the band edges.
